# Surface energies, cleavage and equilibrium shape: NaCuAgAuO2, polymorph F1 (part 1 of 2)

The nominal charges in NaCuAgAuO2 are Na +1, Cu +1, Ag +1, Au +1 and O -2.

## Set-up

The slabs are cut from F1-1, the ordering of polymorph F1 that stands for the most weight at 300 K, 85%. All the spins start parallel, as in the crystal's lowest order. No other order or filling of the orbitals was tried in the slabs. U is 3.7 eV on Cu, as calculated for this crystal. The crystal's cell and atoms were relaxed without U, and are kept. Miller indices refer to the conventional P2_1/m cell with a = 5.995, b = 2.813 and c = 18.756 Å, α = 90.0°, β = 90.7° and γ = 90.0°.

A face's energy γ is what it costs to make a unit of its area, found from a slab with two faces: γ = (E_slab − N e_crystal)/2A, where the slab has N atoms and A is the area of one side. It sets which faces a crystal shows, where it cleaves, and how much small particles or thin films pay for their surface.

The many faces and cuts are ranked first in PET-OMat, an open machine-learned potential trained on PBE and PBE+U, with the D3 dispersion correction added. The faces tried are the lattice's densest planes and those whose planes of atoms lie furthest apart. Each is cut between every two planes of atoms, through a plane whose atoms can be shared between the two sides, and along the path that breaks the weakest bonds, which needn't be flat. Every slab has the crystal's own composition. The lowest cuts are relaxed with their middle held, first in their own symmetry and then after a random shake of 0.1 Å.

## The ranking in PET-OMat

| Face | Spacing of lattice planes (Å) | Widest empty space between planes of atoms (Å) | Faces of its kind, with their opposites |
| --- | --- | --- | --- |
| (001) | 18.75 | 2.26 | 2 |
| (100) | 5.99 | 1.22 | 2 |
| (1 0 −1) | 5.73 | 0.57 | 2 |
| (101) | 5.69 | 0.68 | 2 |
| (1 0 −2) | 5.08 | 0.55 | 2 |
| (102) | 5.02 | 0.92 | 2 |
| (1 0 −3) | 4.35 | 0.59 | 2 |
| (103) | 4.30 | 0.39 | 2 |
| (1 0 −4) | 3.71 | 0.33 | 2 |
| (104) | 3.67 | 0.69 | 2 |
| (210) | 2.05 | 1.54 | 4 |
| (010) | 2.81 | 1.41 | 2 |

For the cuts that were relaxed the program returned the following, with energies in J/m². Each relaxation has at most 90 steps, and a shake is kept only if it gains over 0.02 J/m² and 4%. A result is rejected if an atom moves over 3 Å, atoms come too close, the slab swells by 2.4 Å or its surface energy falls below −0.03 J/m², which may also drop a real reconstruction. Broken bonds are counted for one surface cell, whose area is given. A bond's cutoff is put in the widest gap among that pair's distances in the crystal, between 1.15 and 1.4 times the shortest, which gives 3.59 Å for Ag–Ag, 2.81 Å for Ag–O, 5.60 Å for Au–O, 2.36 Å for Cu–O and 2.90 Å for Na–O.

| Face | Atoms | Area (Å²) | Like sides | Broken bonds | Largest move (Å) | As cut | Relaxed | Shaken |
| --- | --- | --- | --- | --- | --- | --- | --- | --- |
| (001) | 24 | 16.9 | yes | 2 Na–O | 0.43 | 0.559 | 0.519 | 0.520 |
| (001) | 24 | 16.9 | no | 2 Na–O | 0.25 | 0.580 | 0.543 | 0.543 |
| (001) | 24 | 16.9 | no | 2 Ag–O, 8 Au–O | 0.33 | 0.859 | 0.765 | 0.765 |
| (1 0 −3) | 72 | 72.7 | yes | 8 Na–O, 2 Ag–Ag, 2 Ag–O, 12 Au–O | 0.36 | 1.171 | 1.099 | 1.099 |
| (1 0 −3) | 72 | 72.7 | yes | 10 Na–O, 4 Au–O, 2 Ag–Ag | 0.28 | 1.223 | 1.127 | 1.127 |
| (1 0 −2) | 72 | 62.3 | yes | 8 Na–O, 4 Au–O, 2 Ag–Ag | 0.38 | 1.207 | 1.131 | 1.131 |
| (1 0 −1) | 72 | 55.2 | yes | 8 Na–O, 2 Ag–Ag, 4 Au–O | 0.43 | 1.235 | 1.154 | 1.154 |
| (1 0 −4) | 72 | 85.2 | no | 2 Ag–Ag, 1 Ag–O, 10 Na–O, 12 Au–O | 0.41 | 1.253 | 1.168 | 1.168 |
| (1 0 −2) | 72 | 62.3 | no | 9 Na–O, 4 Au–O, 2 Ag–Ag | 0.31 | 1.263 | 1.177 | 1.177 |
| (1 0 −4) | 144 | 170.3 | no | 18 Na–O, 28 Au–O, 3 Ag–O, 2 Cu–O, 4 Ag–Ag | 1.58 | 1.310 | 1.179 (cut to 40 steps, as more were rejected) | rejected |
| (210) | 120 | 154.2 | yes | 8 Au–O, 8 Na–O, 8 Cu–O, 8 Ag–Ag | 0.61 | 1.335 | 1.192 | 1.192 |
| (100) | 72 | 52.8 | no | 4 Au–O, 8 Na–O, 2 Ag–Ag | 0.41 | 1.308 | 1.205 | 1.205 |
| (1 0 −4) | 72 | 85.2 | yes | 8 Na–O, 12 Au–O, 2 Ag–O, 2 Ag–Ag | 0.36 | 1.268 | 1.207 | 1.207 |
| (1 0 −4) | 144 | 170.3 | no | 4 Ag–Ag, 1 Ag–O, 20 Na–O, 24 Au–O | 0.47 | 1.299 | 1.214 | 1.193 |
| (100) | 72 | 52.8 | yes | 8 Na–O, 2 Ag–Ag, 4 Au–O | 0.41 | 1.327 | 1.217 | 1.217 |
| (1 0 −4) | 72 | 85.2 | yes | 4 Au–O, 2 Ag–Ag, 10 Na–O | 0.46 | 1.309 | 1.222 | 1.222 |
| (1 0 −3) | 72 | 72.7 | yes | 10 Na–O, 2 Ag–Ag, 2 Ag–O, 12 Au–O | 0.38 | 1.379 | 1.248 | 1.247 |
| (1 0 −2) | 72 | 62.3 | no | 8 Au–O, 2 Cu–O, 7 Na–O, 1 Ag–O, 2 Ag–Ag | 1.97 | 1.571 | 1.347 | 1.250 |
| (1 0 −4) | 72 | 85.2 | yes | 2 Ag–Ag, 10 Na–O, 12 Au–O | 0.45 | 1.346 | 1.256 | 1.256 |
| (210) | 120 | 154.2 | no | 8 Au–O, 11 Na–O, 8 Cu–O, 8 Ag–Ag | 1.02 | 1.485 | 1.269 | 1.269 |
| (1 0 −3) | 72 | 72.7 | yes | 4 Au–O, 2 Ag–Ag, 8 Na–O | 0.28 | 1.346 | 1.282 | 1.282 |
| (104) | 72 | 86.1 | yes | 12 Na–O, 12 Au–O, 2 Ag–O, 2 Ag–Ag | 0.59 | 1.462 | 1.321 | 1.321 |
| (103) | 72 | 73.5 | no | 12 Na–O, 8 Au–O, 1 Ag–O, 2 Ag–Ag | 0.59 | 1.475 | 1.334 | 1.334 |
| (001) | 24 | 16.9 | yes | none | 0.10 | 1.355 | 1.342 | 1.342 |
| (101) | 72 | 55.6 | yes | 8 Na–O, 2 Ag–Ag, 4 Au–O | 0.41 | 1.450 | 1.345 | 1.345 |
| (102) | 72 | 63.0 | yes | 12 Au–O, 10 Na–O, 2 Ag–O, 2 Ag–Ag | 0.46 | 1.484 | 1.368 | 1.368 |
| (1 0 −1) | 72 | 55.2 | no | 6 Na–O, 4 Au–O, 2 Cu–O, 2 Ag–Ag | 1.68 | 1.664 | 1.480 | 1.376 |
| (1 0 −4) | 72 | 85.2 | yes | 4 Au–O, 2 Ag–Ag, 8 Na–O | 0.43 | 1.413 | 1.376 | 1.376 |
| (102) | 72 | 63.0 | yes | 2 Ag–Ag, 10 Na–O, 4 Au–O | 0.54 | 1.545 | 1.384 | 1.384 |
| (103) | 144 | 147.0 | no | 16 Na–O, 6 Cu–O, 4 Ag–Ag, 4 Ag–O, 24 Au–O | 2.12 | 1.751 | 1.390 | 1.356 |
| (101) | 72 | 55.6 | yes | 10 Na–O, 4 Au–O, 2 Ag–Ag | 0.58 | 1.556 | 1.391 | 1.390 |
| (1 0 −2) | 72 | 62.3 | yes | 4 Au–O, 4 Cu–O, 6 Na–O, 2 Ag–Ag | 2.15 | 1.926 | 1.506 | 1.395 |
| (102) | 72 | 63.0 | yes | 10 Na–O, 12 Au–O, 2 Ag–O, 2 Ag–Ag | 0.43 | 1.552 | 1.405 | 1.405 |
| (101) | 72 | 55.6 | no | 4 Au–O, 10 Na–O, 2 Ag–Ag | 0.67 | 1.578 | 1.413 | 1.413 |
| (1 0 −3) | 72 | 72.7 | no | 2 Ag–Ag, 2 Ag–O, 2 Cu–O, 12 Au–O, 8 Na–O | 1.09 | 1.665 | 1.429 | 1.429 |
| (1 0 −1) | 72 | 55.2 | yes | 2 Ag–Ag, 4 Au–O, 4 Na–O, 4 Cu–O | 1.69 | 1.993 | 1.720 | 1.447 |
| (010) | 96 | 112.4 | yes | 8 Na–O, 8 Cu–O, 8 Au–O, 4 Ag–Ag | 0.97 | 1.947 | 1.456 | 1.456 |
| (102) | 72 | 63.0 | yes | 4 Au–O, 10 Na–O, 2 Ag–O, 2 Ag–Ag | 0.45 | 1.588 | 1.466 | 1.466 |
| (102) | 72 | 63.0 | no | 11 Na–O, 12 Au–O, 2 Ag–O, 2 Ag–Ag | 0.69 | 1.621 | 1.471 | 1.470 |
| (101) | 72 | 55.6 | no | 7 Na–O, 2 Cu–O, 2 Ag–Ag, 4 Au–O | 2.21 | 1.782 | 1.567 | 1.477 |
| (1 0 −3) | 72 | 72.7 | yes | 4 Cu–O, 12 Au–O, 6 Na–O, 2 Ag–O, 2 Ag–Ag | 1.02 | 1.841 | 1.495 | 1.495 |
| (1 0 −2) | 72 | 62.3 | no | 7 Na–O, 4 Au–O, 2 Cu–O, 2 Ag–Ag | 1.04 | 1.737 | 1.504 | 1.504 |
| (103) | 72 | 73.5 | yes | 4 Au–O, 2 Ag–Ag, 10 Na–O | 0.55 | 1.636 | 1.510 | 1.510 |
| (104) | 72 | 86.1 | no | 16 Au–O, 2 Cu–O, 10 Na–O, 2 Ag–O, 2 Ag–Ag | 0.77 | 1.673 | 1.515 | 1.514 |
| (1 0 −1) | 72 | 55.2 | no | 6 Na–O, 2 Ag–Ag, 1 Ag–O, 2 Cu–O, 4 Au–O | 0.79 | 1.763 | 1.522 | 1.522 |
| (102) | 72 | 63.0 | yes | 12 Na–O, 12 Au–O, 2 Ag–O, 2 Ag–Ag | 0.37 | 1.630 | 1.527 | 1.527 |
| (104) | 72 | 86.1 | yes | 4 Cu–O, 12 Au–O, 8 Na–O, 2 Ag–Ag, 2 Ag–O | 0.70 | 1.839 | 1.528 | 1.528 |
| (104) | 72 | 86.1 | no | 2 Cu–O, 16 Au–O, 10 Na–O, 2 Ag–O, 2 Ag–Ag | 0.80 | 1.700 | 1.544 | 1.510 |
| (100) | 72 | 52.8 | no | 6 Na–O, 2 Cu–O, 2 Ag–Ag, 4 Au–O | 0.78 | 1.784 | 1.546 | 1.546 |
| (100) | 144 | 105.5 | no | 4 Cu–O, 8 Au–O, 1 Ag–O, 6 Ag–Ag, 12 Na–O | 0.72 | 1.791 | 1.560 | 1.537 |
| (100) | 144 | 105.5 | no | 4 Cu–O, 8 Au–O, 1 Ag–O, 6 Ag–Ag, 12 Na–O | 0.72 | 1.790 | 1.563 | 1.540 |
| (100) | 72 | 52.8 | yes | 4 Cu–O, 4 Au–O, 4 Na–O, 2 Ag–Ag | 1.10 | 1.926 | 1.571 | 1.571 |
| (1 0 −1) | 72 | 55.2 | yes | 12 Au–O, 10 Na–O, 2 Ag–O, 2 Ag–Ag | 0.59 | 1.714 | 1.571 | 1.571 |
| (103) | 144 | 147.0 | no | 20 Au–O, 22 Na–O, 3 Ag–O, 2 Cu–O, 4 Ag–Ag | 0.91 | 1.750 | 1.589 | 1.589 |
| (101) | 72 | 55.6 | no | 2 Ag–Ag, 1 Ag–O, 7 Na–O, 2 Cu–O, 4 Au–O | 0.92 | 1.861 | 1.595 | 1.595 |
| (103) | 72 | 73.5 | yes | 12 Na–O, 12 Au–O, 2 Ag–O, 2 Ag–Ag | 0.32 | 1.748 | 1.605 | 1.605 |
| (100) | 72 | 52.8 | yes | 4 Au–O, 10 Na–O, 2 Ag–O, 2 Ag–Ag | 0.63 | 1.794 | 1.638 | 1.638 |
| (104) | 72 | 86.1 | yes | 12 Au–O, 4 Cu–O, 6 Na–O, 2 Ag–O, 2 Ag–Ag | 1.29 | 1.836 | 1.668 | 1.668 |
| (103) | 72 | 73.5 | yes | 4 Au–O, 4 Cu–O, 6 Na–O, 2 Ag–Ag | 1.23 | 1.979 | 1.793 (cut to 40 steps, as more were rejected) | rejected |
| (101) | 72 | 55.6 | yes | 4 Au–O, 12 Na–O, 2 Ag–O, 2 Ag–Ag | 0.88 | 2.007 | 1.849 | 1.849 |

A face's best cut is its lowest, though a tie within 5% goes to one with like sides, and then to the one with fewest atoms. The whole ranking took 7 minutes on a machine with 16 CPU cores.

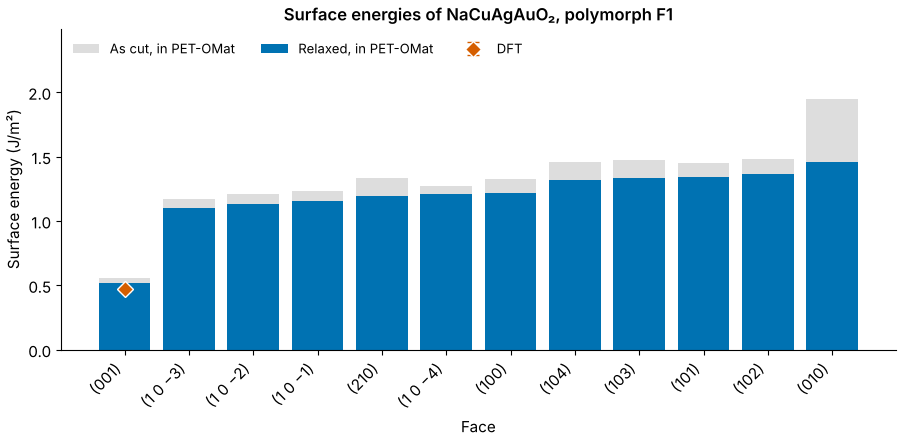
The energy of each face's best cut, before and after relaxing in PET-OMat, and in DFT for the faces that were run there, with their numerical errors where those are larger than the markers.

## The equilibrium shape

By Wulff's construction, the shape of least surface energy for its volume has each face at a distance from the centre in proportion to its γ. A face whose plane lies outside the others' doesn't appear. Where a slab's sides differ, both get their mean energy.

| Face | γ (J/m²) | Share of the area |
| --- | --- | --- |
| (001) | 0.519 | 53% |
| (1 0 −3) | 1.099 | none |
| (1 0 −2) | 1.131 | 2% |
| (1 0 −1) | 1.154 | 5% |
| (210) | 1.192 | 30% |
| (1 0 −4) | 1.207 | none |
| (100) | 1.217 | 5% |
| (104) | 1.321 | none |
| (103) | 1.334 | none |
| (101) | 1.345 | none |
| (102) | 1.368 | none |
| (010) | 1.456 | 4% |

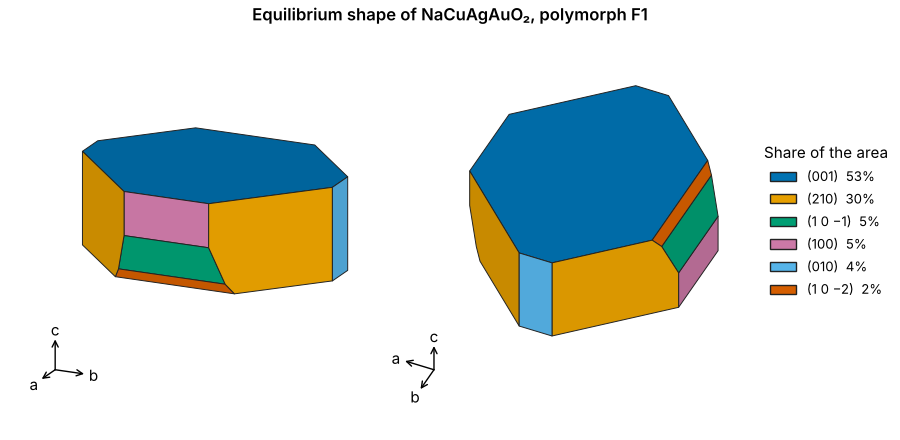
The equilibrium shape by Wulff's construction from PET-OMat's surface energies, seen from two directions. Faces that symmetry makes equal share a colour with their opposites, and the arrows are the cell's edges.

The mean over the area is Σ share × γ = 0.847 J/m², and the faces' spread about it is 41% of that. With the distances in units of γ, the shape has an area of 18.41 and a volume of 5.196, so its shape factor A/V^(2/3) is 6.14, against (36π)^(1/3) = 4.84 for a sphere. The crystal has 13.18 Å³ an atom, so a particle whose volume is that of a cube of side L has a surface energy per atom of 52.84 meV/Å² × 6.14 × 13.18 Å³/L, which is 85 meV for 5 nm, 21 meV for 20 nm and 4 meV for 100 nm.

## Slabs in DFT

The face (001) is calculated in r²SCAN+rVV10+U, in VASP with a 600 eV cutoff. As it is calculated here the crystal is a metal, so its levels are smeared by a Gaussian of 0.1 eV, and the energies used are energy(sigma->0). Each run starts from PET-OMat's slab. After each DFT point, the next geometry is the least of PET-OMat's energy with its slope corrected to DFT's forces, within 0.2 Å.

### The (001) face

The slab has 24 atoms in 1 repeat of the crystal, and as cut is 16.6 Å thick between its outermost atoms, with 14.8 Å of vacuum. Its surface cell is 2.813 by 5.995 Å at 90.0°, with an area of 16.86 Å², and its k-mesh is 17×8×1. The cut breaks 2 Na–O bonds in each surface cell. A symmetry turns one side into the other, so the slab has no dipole. The 8 atoms nearest the middle are held.

The crystal itself is calculated first, in a cell with the same surface vectors and a 17×8×3 mesh, so that errors of the mesh cancel. VASP printed:

```
  FREE ENERGIE OF THE ION-ELECTRON SYSTEM (eV)
  ---------------------------------------------------
  free  energy   TOTEN  =      -385.98401347 eV

  energy  without entropy=     -385.96315453  energy(sigma->0) =     -385.97358400

 POSITION                                       TOTAL-FORCE (eV/Angst)
 -----------------------------------------------------------------------------------
      0.70331      0.84660     11.95202        -0.000000     -0.338777     -0.100438
      2.10992      5.28903     14.69813        -0.000000      0.104601      0.112383
      0.70331      0.05467     17.62404         0.000000     -0.104601     -0.112383
      2.10992      4.71406      1.61526         0.000000      0.338777      0.100438
      0.70331      3.38228     12.19791        -0.000000      0.336919     -0.090040
      2.10992      1.67731     15.08941         0.000000     -0.095234     -0.003273
      0.70331      3.66639     17.23276        -0.000000      0.095234      0.003273
      2.10992      2.17838      1.36936         0.000000     -0.336919      0.090040
      0.70331      0.41949      1.13085         0.000000      0.027034      0.043077
      2.10992      5.14117     12.43642         0.000000     -0.027034     -0.043077
      0.70331      3.46436     14.84269         0.000000     -0.000547     -0.088807
      2.10992      1.87934     17.47948         0.000000      0.000547      0.088807
      2.10992      2.11069     12.10179        -0.000000     -0.007701      0.051739
      0.70331      0.48752     14.90372        -0.000000     -0.003970     -0.031952
      0.70331      3.44997      1.46548         0.000000      0.007701     -0.051739
      2.10992      4.85618     17.41845        -0.000000      0.003970      0.031952
      2.10992      5.06903      3.78765         0.000000     -0.012342     -0.109747
      0.70331      0.49163      9.77962        -0.000000      0.012342      0.109747
      2.10992      2.00663      3.68090        -0.000000      0.005199     -0.109548
      0.70331      3.55404      9.88637        -0.000000     -0.005199      0.109548
      0.70331      0.55606      5.74568         0.000000      0.002611      0.030465
      2.10992      5.00460      7.82159         0.000000     -0.002611     -0.030465
      0.70331      3.50637      5.72843        -0.000000      0.001807      0.022960
      2.10992      2.05429      7.83884        -0.000000     -0.001807     -0.022960
 -----------------------------------------------------------------------------------
    total drift:                                0.003345     -0.002483     -0.002437
```

Its 24 atoms have −385.9736 eV, or −16.08223 eV each, and its largest force is 0.353 eV/Å. Those leftover forces are taken off the slab's, and the work that they do is added back to its energy, so that only the face moves the atoms.

The slab's point 1:

```
       N       E                     dE             d eps       ncg     rms          rms(c)
DAV:   1    -0.417594755971E+03   -0.41759E+03   -0.12976E+02 55755   0.222E+02    0.292E+01
DAV:   2    -0.385601540303E+03    0.31993E+02   -0.76702E+01 57600   0.120E+02    0.715E+00
DAV:   3    -0.385493727810E+03    0.10781E+00   -0.53080E+00 64875   0.380E+01    0.481E+00
DAV:   4    -0.385269469394E+03    0.22426E+00   -0.49693E-01 68100   0.687E+00    0.480E+00
DAV:   5    -0.385265898770E+03    0.35706E-02   -0.10835E-01 58245   0.947E+00    0.466E+00
DAV:   6    -0.385002313849E+03    0.26358E+00   -0.19935E-01 64860   0.769E+00    0.362E+00
DAV:   7    -0.384887430267E+03    0.11488E+00   -0.55602E-01 63495   0.110E+01    0.170E+00
DAV:   8    -0.384906281690E+03   -0.18851E-01   -0.98876E-02 64665   0.395E+00    0.883E-01
DAV:   9    -0.384899934065E+03    0.63476E-02   -0.16193E-02 64500   0.258E+00    0.508E-01
DAV:  10    -0.384898929882E+03    0.10042E-02   -0.96351E-03 64035   0.156E+00    0.239E-01
DAV:  11    -0.384899375489E+03   -0.44561E-03   -0.18143E-03 67110   0.494E-01    0.206E-01
DAV:  12    -0.384900440409E+03   -0.10649E-02   -0.30697E-04 59145   0.282E-01    0.171E-01
DAV:  13    -0.384901984629E+03   -0.15442E-02   -0.36311E-04 60135   0.344E-01    0.169E-01
DAV:  14    -0.384900938581E+03    0.10460E-02   -0.50430E-04 54240   0.514E-01    0.144E-01
DAV:  15    -0.384901396260E+03   -0.45768E-03   -0.76272E-04 54375   0.609E-01    0.642E-02
DAV:  16    -0.384902668618E+03   -0.12724E-02   -0.35159E-04 58395   0.261E-01    0.532E-02
DAV:  17    -0.384903809786E+03   -0.11412E-02   -0.20133E-04 52800   0.169E-01    0.300E-02
DAV:  18    -0.384904869902E+03   -0.10601E-02   -0.12429E-04 49125   0.153E-01    0.304E-02
DAV:  19    -0.384906435325E+03   -0.15654E-02   -0.19782E-04 58620   0.157E-01    0.260E-02
DAV:  20    -0.384907964788E+03   -0.15295E-02   -0.16527E-04 55635   0.150E-01    0.175E-02
DAV:  21    -0.384908779714E+03   -0.81493E-03   -0.60421E-05 38355   0.846E-02    0.176E-02
DAV:  22    -0.384909062139E+03   -0.28243E-03   -0.21496E-05 35280   0.626E-02    0.892E-03
DAV:  23    -0.384909172814E+03   -0.11067E-03   -0.27769E-05 36165   0.454E-02    0.816E-03
DAV:  24    -0.384909172673E+03    0.14080E-06   -0.42236E-06 29640   0.313E-02
   1 F= -.38490917E+03 E0= -.38489811E+03  d E =-.221183E-01  mag=     1.5844

  FREE ENERGIE OF THE ION-ELECTRON SYSTEM (eV)
  ---------------------------------------------------
  free  energy   TOTEN  =      -384.90917267 eV

  energy  without entropy=     -384.88705435  energy(sigma->0) =     -384.89811351

 POSITION                                       TOTAL-FORCE (eV/Angst)
 -----------------------------------------------------------------------------------
      0.70331      3.96932      7.37259        -0.000000      0.261040     -0.039556
      0.70331      0.39462      7.54082         0.000000     -0.324273      0.061591
      2.10992      2.03721     10.30375        -0.000000     -0.275990      0.065779
      2.10992      4.59094     10.52281        -0.000000      0.295943      0.150038
      0.70331      0.53580     20.90874        -0.000000     -0.295943     -0.150038
      0.70331      3.08953     21.12780        -0.000000      0.275990     -0.065779
      2.10992      4.73212     23.89073        -0.000000      0.324273     -0.061591
      2.10992      1.15742     24.05896        -0.000000     -0.261040      0.039556
      2.10992      2.21242      7.64326         0.000000     -0.030454      0.040386
      0.70331      0.27573      9.92183        -0.000000      0.041023      0.053059
      2.10992      4.85100     21.50972        -0.000000     -0.041023     -0.053059
      0.70331      2.91432     23.78829        -0.000000      0.030454     -0.040386
      2.10992      5.17364      7.40561        -0.000000     -0.041198      0.163591
      0.70331      3.31741     10.40649         0.000000      0.023677     -0.082334
      2.10992      1.80933     21.02506         0.000000     -0.023677      0.082334
      0.70331      5.94768     24.02594        -0.000000      0.041198     -0.163591
      2.10992      1.78966     12.61304         0.000000      0.011753     -0.192796
      2.10992      4.85207     12.71979        -0.000000      0.013799     -0.212668
      0.70331      0.27467     18.71176         0.000000     -0.013799      0.212668
      0.70331      3.33707     18.81851         0.000000     -0.011753      0.192796
      0.70331      3.28940     14.66057         0.000000      0.011775      0.010274
      0.70331      0.33910     14.67782         0.000000      0.013692      0.037657
      2.10992      4.78764     16.75373         0.000000     -0.013692     -0.037657
      2.10992      1.83733     16.77098         0.000000     -0.011775     -0.010274
 -----------------------------------------------------------------------------------
    total drift:                                0.000000      0.000383      0.001648
```

The slab's point 2:

```
       N       E                     dE             d eps       ncg     rms          rms(c)
DAV:   1    -0.178274569885E+03   -0.17827E+03   -0.65817E+03 47115   0.106E+03    0.754E+01
DAV:   2    -0.413751089447E+03   -0.23548E+03   -0.20220E+03 66345   0.471E+02    0.306E+01
DAV:   3    -0.397463932451E+03    0.16287E+02   -0.17914E+02 64335   0.113E+02    0.256E+01
DAV:   4    -0.385012456680E+03    0.12451E+02   -0.23548E+01 67170   0.877E+01    0.109E+01
DAV:   5    -0.385361947760E+03   -0.34949E+00   -0.39158E+00 66180   0.314E+01    0.108E+01
DAV:   6    -0.386251707875E+03   -0.88976E+00   -0.46342E+00 67845   0.201E+01    0.146E+01
DAV:   7    -0.384985332401E+03    0.12664E+01   -0.52506E+00 63900   0.266E+01    0.707E+00
DAV:   8    -0.385083434810E+03   -0.98102E-01   -0.18511E-01 63045   0.774E+00    0.642E+00
DAV:   9    -0.385061743593E+03    0.21691E-01   -0.11893E+00 67590   0.286E+01    0.256E+00
DAV:  10    -0.385062702529E+03   -0.95894E-03   -0.21408E-01 67230   0.447E+00    0.219E+00
DAV:  11    -0.385045229390E+03    0.17473E-01   -0.26457E-02 66945   0.377E+00    0.162E+00
DAV:  12    -0.385038067411E+03    0.71620E-02   -0.14446E-02 65865   0.319E+00    0.118E+00
DAV:  13    -0.385022258218E+03    0.15809E-01   -0.16364E-02 64695   0.427E+00    0.674E-01
DAV:  14    -0.385016669176E+03    0.55890E-02   -0.54398E-03 65880   0.128E+00    0.556E-01
DAV:  15    -0.385008401713E+03    0.82675E-02   -0.15268E-03 62310   0.168E+00    0.440E-01
DAV:  16    -0.384999367087E+03    0.90346E-02   -0.24408E-03 63090   0.186E+00    0.339E-01
DAV:  17    -0.384993214058E+03    0.61530E-02   -0.23441E-03 62025   0.105E+00    0.285E-01
DAV:  18    -0.384990541716E+03    0.26723E-02   -0.17358E-03 63255   0.819E-01    0.179E-01
DAV:  19    -0.384990505610E+03    0.36106E-04   -0.57295E-04 54315   0.292E-01    0.175E-01
DAV:  20    -0.384989886460E+03    0.61915E-03   -0.35784E-03 59865   0.156E+00    0.189E-01
DAV:  21    -0.384989491914E+03    0.39455E-03   -0.60940E-04 58140   0.578E-01    0.650E-02
DAV:  22    -0.384989538401E+03   -0.46488E-04   -0.82683E-05 38190   0.155E-01    0.330E-02
DAV:  23    -0.384989569255E+03   -0.30853E-04   -0.46891E-05 37860   0.753E-02    0.259E-02
DAV:  24    -0.384989666800E+03   -0.97545E-04   -0.98004E-05 27840   0.260E-01    0.524E-02
DAV:  25    -0.384989621447E+03    0.45353E-04   -0.31130E-05 32025   0.102E-01    0.394E-02
DAV:  26    -0.384989576259E+03    0.45188E-04   -0.21703E-04 31515   0.313E-01    0.437E-02
DAV:  27    -0.384989627787E+03   -0.51528E-04   -0.72975E-05 26535   0.227E-01    0.132E-02
DAV:  28    -0.384989764903E+03   -0.13712E-03   -0.61863E-05 31005   0.199E-01    0.556E-02
DAV:  29    -0.384989755562E+03    0.93408E-05   -0.64876E-05 38250   0.995E-02    0.384E-02
DAV:  30    -0.384989767319E+03   -0.11757E-04   -0.13457E-05 32355   0.656E-02    0.263E-02
DAV:  31    -0.384989773768E+03   -0.64485E-05   -0.12756E-05 26355   0.776E-02
   1 F= -.38498977E+03 E0= -.38497908E+03  d E =-.213963E-01  mag=     1.5759

  FREE ENERGIE OF THE ION-ELECTRON SYSTEM (eV)
  ---------------------------------------------------
  free  energy   TOTEN  =      -384.98977377 eV

  energy  without entropy=     -384.96837747  energy(sigma->0) =     -384.97907562
```

The slab's point 3, which is its lowest:

```
       N       E                     dE             d eps       ncg     rms          rms(c)
DAV:   1    -0.335207861828E+03   -0.33521E+03   -0.12746E+03 54525   0.831E+02    0.165E+01
DAV:   2    -0.383646779872E+03   -0.48439E+02   -0.50157E+02 65415   0.994E+01    0.469E+00
DAV:   3    -0.385104822492E+03   -0.14580E+01   -0.19366E+01 68505   0.376E+01    0.401E+00
DAV:   4    -0.385135194020E+03   -0.30372E-01   -0.10644E+00 68940   0.139E+01    0.348E+00
DAV:   5    -0.385088782695E+03    0.46411E-01   -0.10748E-01 66855   0.371E+00    0.275E+00
DAV:   6    -0.385016055044E+03    0.72728E-01   -0.11325E-01 59445   0.546E+00    0.111E+00
DAV:   7    -0.385020450559E+03   -0.43955E-02   -0.13459E-01 67710   0.425E+00    0.539E-01
DAV:   8    -0.385023271493E+03   -0.28209E-02   -0.41522E-02 58260   0.167E+00    0.413E-01
DAV:   9    -0.385023647967E+03   -0.37647E-03   -0.66353E-03 62760   0.639E-01    0.308E-01
DAV:  10    -0.385023758157E+03   -0.11019E-03   -0.13284E-03 61125   0.733E-01    0.191E-01
DAV:  11    -0.385024341964E+03   -0.58381E-03   -0.10679E-03 63270   0.449E-01    0.166E-01
DAV:  12    -0.385025146498E+03   -0.80453E-03   -0.74813E-04 58545   0.735E-01    0.176E-01
DAV:  13    -0.385026384896E+03   -0.12384E-02   -0.20146E-03 60435   0.146E+00    0.101E-01
DAV:  14    -0.385026377694E+03    0.72026E-05   -0.10910E-03 61950   0.294E-01    0.729E-02
DAV:  15    -0.385026395646E+03   -0.17953E-04   -0.51420E-04 57885   0.373E-01    0.657E-02
DAV:  16    -0.385026686824E+03   -0.29118E-03   -0.63119E-04 60105   0.814E-01    0.192E-02
DAV:  17    -0.385026712404E+03   -0.25580E-04   -0.19554E-04 58395   0.111E-01    0.163E-02
DAV:  18    -0.385026713160E+03   -0.75625E-06   -0.14550E-05 34815   0.114E-01
   1 F= -.38502671E+03 E0= -.38501658E+03  d E =-.202684E-01  mag=     1.4707

  FREE ENERGIE OF THE ION-ELECTRON SYSTEM (eV)
  ---------------------------------------------------
  free  energy   TOTEN  =      -385.02671316 eV

  energy  without entropy=     -385.00644479  energy(sigma->0) =     -385.01657897

 POSITION                                       TOTAL-FORCE (eV/Angst)
 -----------------------------------------------------------------------------------
      0.70331      3.71054      7.54264         0.000000      0.042398      0.004837
      0.70331      0.11741      7.74866         0.000000     -0.069214     -0.079557
      2.10992      1.98632     10.30528         0.000000     -0.307564      0.102547
      2.10992      4.53199     10.54720         0.000000      0.313684      0.119328
      0.70331      0.59475     20.88435         0.000000     -0.313684     -0.119328
      0.70331      3.14042     21.12627        -0.000000      0.307564     -0.102547
      2.10992      5.00933     23.68289        -0.000000      0.069214      0.079557
      2.10992      1.41620     23.88891         0.000000     -0.042398     -0.004837
      2.10992      1.94309      7.72426        -0.000000     -0.017636      0.076219
      0.70331      0.22962     10.05308        -0.000000      0.017345      0.020272
      2.10992      4.89712     21.37847         0.000000     -0.017345     -0.020272
      0.70331      3.18364     23.70729         0.000000      0.017636     -0.076219
      2.10992      4.90459      7.62232        -0.000000     -0.008460      0.033967
      0.70331      3.26452     10.39875        -0.000000     -0.004047     -0.080300
      2.10992      1.86222     21.03280         0.000000      0.004047      0.080300
      0.70331      0.22214     23.80923         0.000000      0.008460     -0.033967
      2.10992      1.78966     12.61304         0.000000      0.019198     -0.125532
      2.10992      4.85207     12.71979         0.000000     -0.003783     -0.101101
      0.70331      0.27467     18.71176         0.000000      0.003783      0.101101
      0.70331      3.33707     18.81851        -0.000000     -0.019198      0.125532
      0.70331      3.28940     14.66057        -0.000000      0.005248      0.017785
      0.70331      0.33910     14.67782        -0.000000      0.006004      0.034714
      2.10992      4.78764     16.75373        -0.000000     -0.006004     -0.034714
      2.10992      1.83733     16.77098        -0.000000     -0.005248     -0.017785
 -----------------------------------------------------------------------------------
    total drift:                                0.000000     -0.000767      0.002365

 magnetization (x)

# of ion       s       p       d       f       tot
--------------------------------------------------
    1       -0.001   0.017  -0.000   0.000   0.016
    2       -0.001   0.015  -0.000   0.000   0.015
    3        0.009   0.074   0.001   0.000   0.084
    4        0.009   0.068   0.001   0.000   0.078
    5        0.009   0.068   0.001   0.000   0.078
    6        0.009   0.074   0.001   0.000   0.084
    7       -0.001   0.015  -0.000   0.000   0.015
    8       -0.001   0.017  -0.000   0.000   0.016
    9       -0.001   0.000   0.000   0.000  -0.001
   10        0.003   0.003   0.000   0.000   0.006
   11        0.003   0.003   0.000   0.000   0.006
   12       -0.001   0.000   0.000   0.000  -0.001
   13       -0.001  -0.001  -0.083   0.000  -0.085
   14       -0.004  -0.006   0.631  -0.000   0.621
   15       -0.004  -0.006   0.631  -0.000   0.621
   16       -0.001  -0.001  -0.083   0.000  -0.085
   17       -0.000  -0.000   0.001  -0.000  -0.000
   18        0.000  -0.000   0.001   0.000   0.001
   19        0.000  -0.000   0.001   0.000   0.001
   20       -0.000  -0.000   0.001  -0.000  -0.000
   21       -0.000   0.000  -0.001  -0.000  -0.002
   22       -0.000  -0.001  -0.000  -0.000  -0.001
   23       -0.000  -0.001  -0.000  -0.000  -0.001
   24       -0.000   0.000  -0.001  -0.000  -0.002
--------------------------------------------------
tot          0.026   0.341   1.098  -0.001   1.464
```

The whole job in r²SCAN+rVV10+U, with the crystal's run, took 266 minutes on a machine with 60 CPU cores. For each point the relaxation's driver returned the following. Its force is the largest on a free atom, after the crystal's are taken off.

| Point | Energy (eV) | Work added back (eV) | Largest force (eV/Å) | Surface energy (J/m²) | Expected further fall (J/m²) | Electronic cycles |
| --- | --- | --- | --- | --- | --- | --- |
| 1 | −384.8981 | 0.0301 | 0.295 | 0.5252 | 0.0392 | 24 |
| 2 | −384.9791 | 0.0162 | 0.074 | 0.4801 | 0.0068 | 31 |
| 3 | −385.0166 | 0.0300 | 0.049 | 0.4689 | 0.0023 | 18 |

At the lowest point, γ = (E_slab + W − N e_crystal)/2A = (−385.0166 + (0.0300) − 24 × (−16.08223))/(2 × 16.86) = 0.02926 eV/Å², or 0.469 J/m². PET-OMat gave 0.519. The largest force on a held atom is 0.13 eV/Å. The relaxation ends here, since a further step is expected to gain under 0.004 J/m².

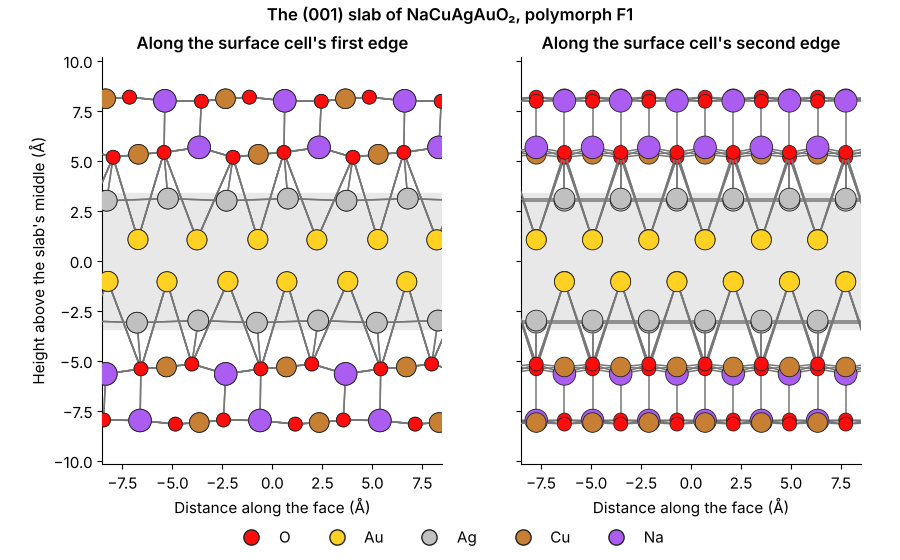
The (001) slab at its lowest point in DFT, seen edge on from two directions, with vacuum above and below. The grey band spans the atoms that were held where the crystal has them.

To test the thickness, the same cut is relaxed in PET-OMat with more repeats and a deeper skin of free atoms, in the cut's own symmetry. It returned:

| Atoms | Thickness (Å) | Energy (eV) | Crystal's energy per atom (eV) | γ (J/m²) |
| --- | --- | --- | --- | --- |
| 24 | 16.61 | −106.1541 | −4.468638 | 0.5193 |
| 48 | 35.37 | −213.4133 | −4.468638 | 0.5136 |
| 72 | 54.12 | −320.6854 | −4.468638 | 0.5019 |
